# Local structure and the atoms' vibrations: Sc3Si2As3F32, polymorph S1

The nominal charges in Sc3Si2As3F32 are Sc +3, Si +4, As +5 and F -1.

The phonons here are calculated in the learned interatomic potential that was used for the structure search.

Total scattering and X-ray absorption fine structure see distances between atoms, blurred by vibration. Neighbours tend to move together, so the blur is less than their separate motions would give. For two atoms joined by the unit vector d, the mean square relative displacement is σ² = d·U₁·d + d·U₂·d − 2⟨(d·u₁)(d·u₂)⟩, where U is an atom's own mean square displacement and the last term is summed over all the phonons with their phases.

## Polymorph S1

The phonons are the learned potential's, from a supercell of 2800 atoms and a mesh of 10×8×6 wave vectors. Distances are those of its static structure, with no thermal expansion.

### Near contacts

Each row is a set of contacts that symmetry makes equal, in the first shell of its two elements. Two elements are listed if their shortest distance is within 1.25 times the larger of their nearest-neighbour distances. A shell ends at the widest gap in their distances that begins within 1.35 times the shortest. σ² is in Å². The last column is the share of the two atoms' separate motion at 300 K that their moving together removes.

| Pair | Length (Å) | In the primitive cell | σ² at 20 K | σ² at 100 K | σ² at 200 K | σ² at 300 K | σ² at 450 K | σ² at 600 K | Correlation |
| --- | --- | --- | --- | --- | --- | --- | --- | --- | --- |
| Si–F | 1.546 | 1 | 0.0015 | 0.0015 | 0.0015 | 0.0015 | 0.0016 | 0.0018 | 98% |
| Si–F | 1.548 | 1 | 0.0015 | 0.0015 | 0.0015 | 0.0015 | 0.0016 | 0.0018 | 98% |
| Si–F | 1.549 | 1 | 0.0015 | 0.0015 | 0.0015 | 0.0015 | 0.0016 | 0.0018 | 98% |
| Si–F | 1.550 | 1 | 0.0015 | 0.0015 | 0.0015 | 0.0015 | 0.0016 | 0.0018 | 99% |
| Si–F | 1.552 | 1 | 0.0015 | 0.0015 | 0.0015 | 0.0015 | 0.0016 | 0.0018 | 99% |
| Si–F | 1.552 | 1 | 0.0015 | 0.0015 | 0.0015 | 0.0015 | 0.0016 | 0.0018 | 98% |
| Si–F | 1.556 | 1 | 0.0015 | 0.0015 | 0.0015 | 0.0016 | 0.0017 | 0.0019 | 99% |
| Si–F | 1.578 | 1 | 0.0017 | 0.0017 | 0.0018 | 0.0018 | 0.0021 | 0.0024 | 98% |
| Sc–F | 1.994 | 1 | 0.0027 | 0.0028 | 0.0031 | 0.0036 | 0.0046 | 0.0058 | 88% |
| Sc–F | 1.996 | 1 | 0.0028 | 0.0029 | 0.0033 | 0.0039 | 0.0051 | 0.0065 | 94% |
| Sc–F | 1.999 | 1 | 0.0027 | 0.0028 | 0.0031 | 0.0037 | 0.0048 | 0.0061 | 88% |
| Sc–F | 2.000 | 1 | 0.0029 | 0.0029 | 0.0033 | 0.0040 | 0.0053 | 0.0066 | 93% |
| Sc–F | 2.004 | 1 | 0.0027 | 0.0028 | 0.0031 | 0.0037 | 0.0048 | 0.0060 | 84% |
| Sc–F | 2.008 | 1 | 0.0027 | 0.0028 | 0.0031 | 0.0036 | 0.0047 | 0.0059 | 84% |
| Sc–F | 2.014 | 1 | 0.0028 | 0.0028 | 0.0032 | 0.0038 | 0.0050 | 0.0063 | 85% |
| Sc–F | 2.014 | 1 | 0.0028 | 0.0029 | 0.0032 | 0.0038 | 0.0050 | 0.0063 | 91% |
| Sc–F | 2.020 | 1 | 0.0028 | 0.0029 | 0.0032 | 0.0039 | 0.0051 | 0.0064 | 88% |
| Sc–F | 2.022 | 1 | 0.0028 | 0.0029 | 0.0033 | 0.0040 | 0.0052 | 0.0066 | 85% |
| Sc–F | 2.043 | 1 | 0.0030 | 0.0031 | 0.0037 | 0.0045 | 0.0060 | 0.0076 | 93% |
| Sc–F | 2.044 | 1 | 0.0029 | 0.0030 | 0.0036 | 0.0044 | 0.0059 | 0.0075 | 95% |
| Sc–F | 2.053 | 1 | 0.0030 | 0.0032 | 0.0038 | 0.0047 | 0.0063 | 0.0080 | 93% |
| Sc–F | 2.065 | 1 | 0.0034 | 0.0036 | 0.0044 | 0.0055 | 0.0075 | 0.0096 | 90% |
| Sc–F | 2.066 | 1 | 0.0030 | 0.0032 | 0.0039 | 0.0049 | 0.0065 | 0.0084 | 93% |
| Sc–F | 2.067 | 1 | 0.0033 | 0.0035 | 0.0041 | 0.0051 | 0.0069 | 0.0089 | 86% |
| Sc–F | 2.223 | 1 | 0.0041 | 0.0055 | 0.0083 | 0.0114 | 0.0164 | 0.0215 | 63% |
| Sc–F | 2.256 | 1 | 0.0047 | 0.0058 | 0.0085 | 0.0117 | 0.0168 | 0.0220 | 70% |
| Sc–F | 2.264 | 1 | 0.0048 | 0.0058 | 0.0083 | 0.0114 | 0.0163 | 0.0214 | 79% |
| As–F | 1.669 | 1 | 0.0014 | 0.0014 | 0.0014 | 0.0015 | 0.0017 | 0.0019 | 98% |
| As–F | 1.672 | 1 | 0.0014 | 0.0014 | 0.0014 | 0.0015 | 0.0017 | 0.0020 | 98% |
| As–F | 1.675 | 1 | 0.0014 | 0.0014 | 0.0015 | 0.0015 | 0.0017 | 0.0020 | 98% |
| As–F | 1.676 | 1 | 0.0014 | 0.0014 | 0.0015 | 0.0015 | 0.0017 | 0.0020 | 97% |
| As–F | 1.680 | 1 | 0.0015 | 0.0015 | 0.0015 | 0.0016 | 0.0018 | 0.0021 | 98% |
| As–F | 1.682 | 1 | 0.0015 | 0.0015 | 0.0015 | 0.0016 | 0.0018 | 0.0021 | 98% |
| As–F | 1.682 | 1 | 0.0015 | 0.0015 | 0.0015 | 0.0016 | 0.0018 | 0.0021 | 98% |
| As–F | 1.684 | 1 | 0.0015 | 0.0015 | 0.0015 | 0.0016 | 0.0018 | 0.0021 | 98% |
| As–F | 1.693 | 1 | 0.0015 | 0.0015 | 0.0016 | 0.0016 | 0.0019 | 0.0022 | 98% |
| As–F | 1.694 | 1 | 0.0015 | 0.0015 | 0.0016 | 0.0017 | 0.0019 | 0.0023 | 98% |
| As–F | 1.705 | 1 | 0.0016 | 0.0017 | 0.0018 | 0.0019 | 0.0023 | 0.0028 | 94% |
| As–F | 1.758 | 1 | 0.0018 | 0.0019 | 0.0020 | 0.0022 | 0.0027 | 0.0033 | 93% |
| As–F | 1.760 | 1 | 0.0019 | 0.0019 | 0.0020 | 0.0023 | 0.0028 | 0.0034 | 96% |
| As–F | 1.766 | 1 | 0.0019 | 0.0019 | 0.0021 | 0.0024 | 0.0029 | 0.0036 | 97% |
| As–F | 1.823 | 1 | 0.0022 | 0.0023 | 0.0025 | 0.0029 | 0.0037 | 0.0046 | 95% |
| As–F | 1.839 | 1 | 0.0023 | 0.0024 | 0.0026 | 0.0031 | 0.0040 | 0.0049 | 96% |
| As–F | 1.859 | 1 | 0.0025 | 0.0025 | 0.0029 | 0.0035 | 0.0045 | 0.0057 | 95% |
| As–F | 1.863 | 1 | 0.0025 | 0.0026 | 0.0029 | 0.0036 | 0.0047 | 0.0059 | 95% |

Where a shell is narrow, a measurement sees its thermal σ² and the static variance of its lengths added together. By kind, and split at any gap of over 0.2 Å, these are:

| Pair | Contacts in the primitive cell | Mean length (Å) | Static variance (Å²) | Thermal σ² at 20 K (Å²) | At 300 K | Range of lengths (Å) | Range of σ² at 300 K |
| --- | --- | --- | --- | --- | --- | --- | --- |
| Si–F | 8 | 1.554 | 0.0001 | 0.0015 | 0.0016 | 1.546 to 1.578 | 0.0015 to 0.0018 |
| Sc–F | 19 | 2.061 | 0.0072 | 0.0032 | 0.0054 | 1.994 to 2.264 | 0.0036 to 0.0117 |
| As–F | 18 | 1.732 | 0.0046 | 0.0017 | 0.0021 | 1.669 to 1.863 | 0.0015 to 0.0036 |

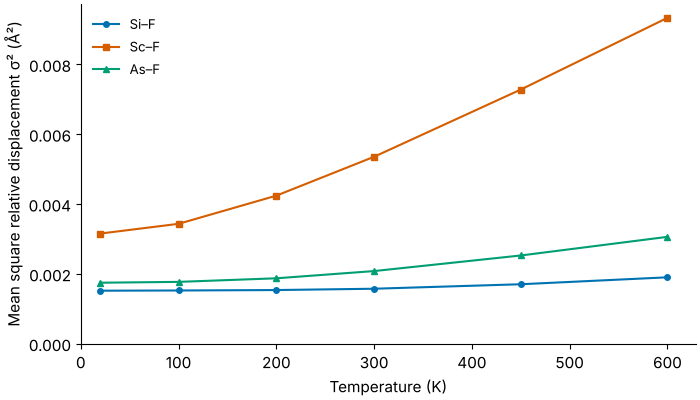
The mean σ² of each kind of near contact in S1. A stiff bond has a small value that rises slowly.

### Pair distribution

Every pair within 13.5 Å adds a Gaussian of variance σ² at its distance. With ρᵢⱼ(r) the pairs of two elements per Å and per atom, each counted from both of its atoms, ρ the atoms per Å³ and w an element's weight, G(r) = Σ wᵢ·wⱼ·ρᵢⱼ(r)/(⟨w⟩²·r) − 4πr·ρ. Here ρ = 1/14.589. For X-rays w is taken as the atomic number, and for neutrons it is the natural element's scattering length in pymatgen's table. At 300 K, in 1/Å²:

| r (Å) | X-rays | neutrons |
| --- | --- | --- |
| 1.20 | −1.03 | −1.03 |
| 1.30 | −1.12 | −1.12 |
| 1.40 | −1.20 | −1.20 |
| 1.50 | −0.32 | −0.61 |
| 1.60 | 0.63 | −0.17 |
| 1.70 | 5.22 | 1.70 |
| 1.80 | 0.79 | −0.43 |
| 1.90 | −0.04 | −0.32 |
| 2.00 | 1.29 | 2.42 |
| 2.10 | −0.10 | 0.56 |
| 2.20 | −1.33 | −1.11 |
| 2.30 | −0.97 | −0.50 |
| 2.40 | 0.24 | 1.36 |
| 2.50 | 0.76 | 2.17 |
| 2.60 | −0.23 | 0.73 |
| 2.70 | −0.79 | −0.09 |
| 2.80 | −0.84 | −0.14 |
| 2.90 | −0.97 | −0.33 |
| 3.00 | −1.19 | −0.64 |
| 3.10 | −1.38 | −0.94 |
| 3.20 | −1.12 | −0.84 |
| 3.30 | −0.79 | −0.66 |
| 3.40 | −0.93 | −0.74 |
| 3.50 | −0.74 | −0.57 |
| 3.60 | −0.64 | −0.66 |
| 3.70 | 0.10 | −0.29 |
| 3.80 | 1.60 | 0.78 |
| 3.90 | 1.25 | 0.86 |
| 4.00 | 0.33 | 0.14 |
| 4.10 | 0.17 | −0.10 |
| 4.20 | 0.27 | 0.00 |
| 4.30 | 0.43 | 0.24 |
| 4.40 | 0.61 | 0.55 |
| 4.50 | 0.69 | 0.72 |
| 4.60 | 0.64 | 0.65 |
| 4.70 | 0.57 | 0.48 |
| 4.80 | 0.47 | 0.38 |
| 4.90 | 0.22 | 0.31 |
| 5.00 | −0.08 | 0.21 |
| 5.10 | −0.34 | 0.07 |
| 5.20 | −0.46 | −0.07 |
| 5.30 | −0.44 | −0.15 |
| 5.40 | −0.28 | −0.13 |
| 5.50 | −0.08 | −0.17 |
| 5.60 | 0.18 | −0.14 |
| 5.70 | 0.39 | −0.08 |
| 5.80 | 0.43 | −0.08 |
| 5.90 | 0.26 | −0.23 |
| 6.00 | 0.02 | −0.44 |
| 6.10 | −0.18 | −0.52 |
| 6.20 | −0.38 | −0.50 |
| 6.30 | −0.47 | −0.44 |
| 6.40 | −0.44 | −0.37 |
| 6.50 | −0.39 | −0.32 |
| 6.60 | −0.35 | −0.23 |
| 6.70 | −0.23 | −0.03 |
| 6.80 | −0.10 | 0.18 |
| 6.90 | −0.04 | 0.30 |
| 7.00 | 0.00 | 0.39 |
| 7.10 | 0.16 | 0.55 |
| 7.20 | 0.37 | 0.66 |
| 7.30 | 0.30 | 0.48 |
| 7.40 | −0.04 | 0.09 |
| 7.50 | −0.27 | −0.17 |
| 7.60 | −0.19 | −0.18 |
| 7.70 | 0.11 | 0.01 |
| 7.80 | 0.30 | 0.08 |
| 7.90 | 0.28 | −0.04 |
| 8.00 | 0.21 | −0.11 |

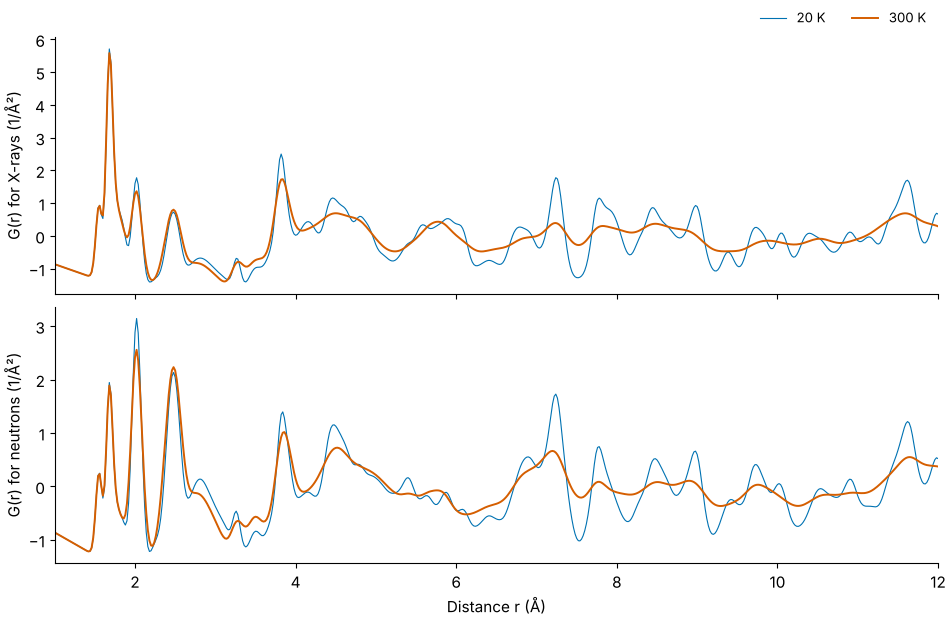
The reduced pair distribution function of S1 at 20 and 300 K, weighted for X-rays and for neutrons. The peaks' widths come from harmonic vibration alone, with no instrument's blur.

### Kinetic energies and isotopes

An atom's kinetic energy K is half of its share of every mode's energy, and its mean force constant is its mass times its mean square angular frequency. K exceeds the classical 3kT/2 by an amount that, when hot, goes as the force constant over the mass, so among one element's sites the stiffest draws the heavy isotopes most. Modes too soft to count elsewhere are given their classical energy here. For a nominal isotope one unit heavier than the element's mean mass m, whether or not it has one, ln β = (K/kT − 3/2)/(m + 1), to first order in the mass. For the first site below at 300 K that is (52.368/25.852 − 1.5)/(19.00 + 1) = 26.29×10⁻³. Between two phases at equilibrium the difference of their 1000 ln β is the vibrational part of the fractionation, per thousand. In the heaviest elements the nucleus's size matters more.

| Element | Atoms | Nearest neighbour (Å) | K at 20 K (meV) | K at 300 K | K at 600 K | Force constant (N/m) | 1000 ln β at 300 K | At 600 K |
| --- | --- | --- | --- | --- | --- | --- | --- | --- |
| F | 1 | 1.680 | 35.303 | 52.368 | 85.113 | 238 | 26.29 | 7.31 |
| F | 1 | 1.549 | 32.546 | 52.632 | 85.674 | 263 | 26.80 | 7.85 |
| F | 1 | 1.669 | 34.903 | 52.463 | 85.224 | 242 | 26.47 | 7.42 |
| F | 1 | 1.766 | 35.293 | 50.897 | 84.078 | 202 | 23.44 | 6.31 |
| F | 1 | 1.859 | 30.380 | 48.072 | 82.484 | 152 | 17.98 | 4.77 |
| F | 1 | 2.008 | 27.542 | 46.424 | 81.595 | 124 | 14.79 | 3.91 |
| F | 1 | 2.004 | 28.240 | 46.941 | 81.882 | 133 | 15.79 | 4.18 |
| F | 1 | 1.863 | 30.838 | 48.252 | 82.580 | 155 | 18.33 | 4.86 |
| F | 1 | 1.760 | 35.276 | 50.849 | 84.054 | 201 | 23.35 | 6.28 |
| F | 1 | 1.550 | 31.724 | 52.407 | 85.541 | 258 | 26.36 | 7.72 |
| F | 1 | 1.694 | 34.776 | 51.725 | 84.703 | 224 | 25.04 | 6.91 |
| F | 1 | 1.758 | 33.900 | 50.340 | 83.796 | 193 | 22.36 | 6.03 |
| F | 1 | 1.996 | 30.293 | 47.633 | 82.225 | 143 | 17.13 | 4.52 |
| F | 1 | 1.548 | 31.937 | 52.505 | 85.619 | 261 | 26.55 | 7.80 |
| F | 1 | 1.546 | 32.766 | 52.763 | 85.769 | 266 | 27.05 | 7.94 |
| F | 1 | 1.578 | 32.947 | 51.744 | 84.949 | 236 | 25.08 | 7.15 |
| F | 1 | 1.552 | 32.063 | 52.492 | 85.577 | 259 | 26.53 | 7.76 |
| F | 1 | 1.556 | 32.485 | 52.411 | 85.487 | 255 | 26.37 | 7.67 |
| F | 1 | 1.705 | 35.117 | 51.660 | 84.633 | 221 | 24.92 | 6.84 |
| F | 1 | 2.000 | 29.163 | 47.121 | 81.948 | 135 | 16.14 | 4.25 |
| F | 1 | 1.999 | 29.085 | 47.032 | 81.915 | 134 | 15.97 | 4.22 |
| F | 1 | 1.994 | 28.059 | 46.749 | 81.769 | 130 | 15.42 | 4.07 |
| F | 1 | 1.823 | 31.799 | 48.948 | 82.982 | 167 | 19.67 | 5.25 |
| F | 1 | 1.684 | 34.963 | 52.146 | 84.976 | 233 | 25.86 | 7.18 |
| F | 1 | 1.693 | 34.455 | 51.814 | 84.763 | 226 | 25.21 | 6.97 |
| F | 1 | 1.676 | 34.265 | 52.030 | 84.951 | 233 | 25.63 | 7.15 |
| F | 1 | 1.672 | 34.410 | 52.175 | 85.051 | 236 | 25.91 | 7.25 |
| F | 1 | 1.552 | 31.569 | 52.384 | 85.525 | 258 | 26.32 | 7.71 |
| F | 1 | 1.682 | 34.351 | 51.834 | 84.812 | 228 | 25.25 | 7.02 |
| F | 1 | 1.839 | 31.893 | 48.795 | 82.883 | 164 | 19.38 | 5.15 |
| F | 1 | 1.675 | 34.604 | 52.137 | 85.012 | 235 | 25.84 | 7.21 |
| F | 1 | 1.682 | 34.848 | 52.139 | 84.974 | 233 | 25.84 | 7.17 |
| Si | 1 | 1.546 | 57.451 | 70.339 | 96.755 | 934 | 41.97 | 12.77 |
| Si | 1 | 1.550 | 57.849 | 70.837 | 97.093 | 951 | 42.64 | 12.99 |
| Sc | 1 | 1.994 | 26.727 | 46.339 | 81.546 | 290 | 6.36 | 1.68 |
| Sc | 1 | 2.000 | 28.100 | 46.728 | 81.744 | 304 | 6.69 | 1.76 |
| Sc | 1 | 1.999 | 29.162 | 47.112 | 81.942 | 318 | 7.01 | 1.85 |
| As | 1 | 1.669 | 34.024 | 52.110 | 84.967 | 918 | 6.79 | 1.89 |
| As | 1 | 1.675 | 32.948 | 51.816 | 84.856 | 908 | 6.64 | 1.86 |
| As | 1 | 1.672 | 33.067 | 51.861 | 84.878 | 910 | 6.67 | 1.87 |

## Limits

As a test, six supercells were drawn from the harmonic phonons' own distribution of displacements, with zero-point motion. This is the rms force that the harmonic constants miss in them, as a share of the whole, at the first of 100, 300 and 600 K where it passes 40%. The test's supercell is smaller than the phonons', and has harmonic constants of its own. A large share need not shift an element's mean frequency much.

| T (K) | All atoms of S1 | F | Si | Sc | As |
| --- | --- | --- | --- | --- | --- |
| 300 | 55% | 63% | 41% | 33% | 33% |

The motion is harmonic, so the peaks are symmetric. These values have no error bar of their own. With the force constants interpolated between the supercell's own wave vectors, S1 has imaginary modes down to 0.29i THz, which are left out of any sum that meets them. At q = (0, 1/8, 1/4) in the conventional cell's reciprocal axes, interpolation gives 0.29i THz, and a supercell that holds that wave vector gives 0.35 THz. So that mode is an artefact of the interpolation. In S1 55% of the rms force at 300 K isn't harmonic, so its values at that temperature and above are rough. No separate long-range electric term is added to the phonons, so the splitting of longitudinal from transverse optical modes is missing at Γ and rough near it.

Further known sources of error: the form of the fit or interpolation.
